# Bound pairs of defects: K2TlAgHg2Sb6O18, polymorph F1

The nominal charges in K2TlAgHg2Sb6O18 are K +1, Tl +1, Ag +1, Hg +1, Sb +5 and O -2.

Defects of opposite charge attract, and two antisites that undo each other can sit side by side. So the cheapest neutral exchanges or pairs of vacancies were put in one cell and relaxed, the first on its chosen site and the second on the nearest site of its kind. A vacancy near its own interstitial wasn't tried. Such a pair may heal, but where it doesn't it can be much cheaper than the two apart. Such a cell is neutral, but its dipole still meets its images. That is taken away as for two point charges, of the size that the two have when apart, in the static permittivity, and half of it joins the error bar, taken at their nominal charges if those are larger.

The supercell of 120 atoms, the settings of VASP's r²SCAN+rVV10, the formation energy and the crystal's chemical potentials are those of the native point defects. There the perfect cell's energy was −1938.6861 eV, and HSE06's band edges gave E_v = 3.436 eV and a gap of 2.14 eV.

## The K-on-Tl antisite with the Tl-on-K antisite

The two sites are 3.36 Å apart in the perfect crystal. VASP printed this energy after each step of the relaxation, in eV, and then these last iterations.

```
   1 F= -.19380640E+04 E0= -.19380640E+04  d E =-.422901E-28
   1 F= -.19382120E+04 E0= -.19382120E+04  d E =-.193821E+04
   2 F= -.19383770E+04 E0= -.19383770E+04  d E =-.193838E+04
   3 F= -.19384146E+04 E0= -.19384146E+04  d E =-.193841E+04
   4 F= -.19384940E+04 E0= -.19384940E+04  d E =-.193849E+04
   5 F= -.19385048E+04 E0= -.19385048E+04  d E =-.193850E+04
   6 F= -.19385217E+04 E0= -.19385217E+04  d E =-.193852E+04
   7 F= -.19385247E+04 E0= -.19385247E+04  d E =-.193852E+04
   8 F= -.19385303E+04 E0= -.19385303E+04  d E =-.193853E+04
   9 F= -.19385282E+04 E0= -.19385282E+04  d E =-.193853E+04
  10 F= -.19385327E+04 E0= -.19385327E+04  d E =-.193853E+04
  11 F= -.19385325E+04 E0= -.19385325E+04  d E =-.193853E+04
  12 F= -.19385336E+04 E0= -.19385336E+04  d E =-.193853E+04
   1 F= -.19385331E+04 E0= -.19385331E+04  d E =-.279896E-13

       N       E                     dE             d eps       ncg     rms          rms(c)
...
DAV:   3    -0.193853513262E+04    0.33059E-01   -0.66551E-02   920   0.787E-01    0.602E-01
DAV:   4    -0.193853416090E+04    0.97172E-03   -0.72480E-02   976   0.645E-01    0.327E-01
DAV:   5    -0.193853343776E+04    0.72313E-03   -0.13662E-02   984   0.275E-01    0.208E-01
DAV:   6    -0.193853342268E+04    0.15080E-04   -0.81891E-03   824   0.181E-01    0.117E-01
DAV:   7    -0.193853315578E+04    0.26691E-03   -0.57346E-04   456   0.779E-02    0.877E-02
DAV:   8    -0.193853309650E+04    0.59279E-04   -0.16582E-03   728   0.106E-01
   1 F= -.19385331E+04 E0= -.19385331E+04  d E =-.279896E-13

  free  energy   TOTEN  =     -1938.53309650 eV
  energy  without entropy=    -1938.53309650  energy(sigma->0) =    -1938.53309650
```

With the other k-point the same atoms gave this.

```
   1 F= -.19385401E+04 E0= -.19385401E+04  d E =-.316955E-25
```

Among the native defects, the two relaxed states gave these values.

| State | E_defect − E_perfect (eV) | Far atoms' constant (V) | E_corr (eV) | E_f against the pure elements, at E_F = 0 (eV) |
|---|---|---|---|---|
| K-on-Tl antisite at 0 | 45.257 | 0.000 | 0.000 | −1.85 |
| Tl-on-K antisite at 0 | −45.157 | 0.000 | 0.000 | 1.95 |

The pair's cell lies −1938.5331 − (−1938.6861) = 0.153 eV from the perfect one, and its largest force ended at 0.039 eV/Å. The relaxation and the second sampling of k took 29 min of wall time on 16 CPU cores. Far apart the two are cheapest at charges 0 and 0, where they cost (45.257) + (0.000) + (−45.157) + (0.000) = 0.100 eV, counting each one's difference and its correction. Their binding energy is 0.100 − (0.153) = −0.05 ± 0.02 eV, where a positive value means that they attract. The error bar covers the k-points, the corrections and the three relaxations, and leaves out strain between images and the functional. An exchange adds and removes nothing, so the pair costs 0.15 eV under any conditions.

## The Ag-on-K antisite with the K-on-Ag antisite

The two sites are 4.10 Å apart in the perfect crystal. VASP printed this energy after each step of the relaxation, in eV, and then these last iterations.

```
   1 F= -.19371870E+04 E0= -.19371870E+04  d E =-.572935E-23
   1 F= -.19378953E+04 E0= -.19378953E+04  d E =-.193790E+04
   2 F= -.19380998E+04 E0= -.19380998E+04  d E =-.193810E+04
   3 F= -.19381492E+04 E0= -.19381492E+04  d E =-.193815E+04
   4 F= -.19381858E+04 E0= -.19381858E+04  d E =-.193819E+04
   5 F= -.19381904E+04 E0= -.19381904E+04  d E =-.193819E+04
   6 F= -.19382142E+04 E0= -.19382142E+04  d E =-.193821E+04
   7 F= -.19382172E+04 E0= -.19382172E+04  d E =-.193822E+04
   8 F= -.19382232E+04 E0= -.19382232E+04  d E =-.193822E+04
   9 F= -.19382237E+04 E0= -.19382237E+04  d E =-.193822E+04
  10 F= -.19382260E+04 E0= -.19382260E+04  d E =-.193823E+04
  11 F= -.19382248E+04 E0= -.19382248E+04  d E =-.193822E+04
  12 F= -.19382267E+04 E0= -.19382267E+04  d E =-.193823E+04
  13 F= -.19382247E+04 E0= -.19382247E+04  d E =-.193822E+04
  14 F= -.19382270E+04 E0= -.19382270E+04  d E =-.193823E+04
   1 F= -.19382259E+04 E0= -.19382259E+04  d E =-.585247E-23

       N       E                     dE             d eps       ncg     rms          rms(c)
...
DAV:   2    -0.193830337282E+04    0.14660E+00   -0.79386E-01   840   0.200E+00    0.156E+00
DAV:   3    -0.193823323020E+04    0.70143E-01   -0.14348E-01   856   0.102E+00    0.744E-01
DAV:   4    -0.193822700622E+04    0.62240E-02   -0.15093E-01   968   0.912E-01    0.412E-01
DAV:   5    -0.193822686055E+04    0.14567E-03   -0.27435E-02   904   0.350E-01    0.333E-01
DAV:   6    -0.193822605331E+04    0.80724E-03   -0.13366E-02   848   0.238E-01    0.148E-01
DAV:   7    -0.193822587383E+04    0.17948E-03   -0.17822E-03   800   0.931E-02
   1 F= -.19382259E+04 E0= -.19382259E+04  d E =-.585247E-23

  free  energy   TOTEN  =     -1938.22587383 eV
  energy  without entropy=    -1938.22587383  energy(sigma->0) =    -1938.22587383
```

With the other k-point the same atoms gave this.

```
   1 F= -.19382433E+04 E0= -.19382433E+04  d E =-.131292E-28
```

Among the native defects, the two relaxed states gave these values.

| State | E_defect − E_perfect (eV) | Far atoms' constant (V) | E_corr (eV) | E_f against the pure elements, at E_F = 0 (eV) |
|---|---|---|---|---|
| Ag-on-K antisite at 0 | −12.408 | 0.000 | 0.000 | 2.92 |
| K-on-Ag antisite at 0 | 12.837 | 0.000 | 0.000 | −2.49 |

The pair's cell lies −1938.2259 − (−1938.6861) = 0.460 eV from the perfect one, and its largest force ended at 0.051 eV/Å. The relaxation and the second sampling of k took 33 min of wall time on 16 CPU cores. Far apart the two are cheapest at charges 0 and 0, where they cost (−12.408) + (0.000) + (12.837) + (0.000) = 0.429 eV, counting each one's difference and its correction. Their binding energy is 0.429 − (0.460) = −0.03 ± 0.01 eV, where a positive value means that they attract. The error bar covers the k-points, the corrections and the three relaxations, and leaves out strain between images and the functional. An exchange adds and removes nothing, so the pair costs 0.46 eV under any conditions.

## The Ag-on-Tl antisite with the Tl-on-Ag antisite

The two sites are 5.78 Å apart in the perfect crystal. VASP printed this energy after each step of the relaxation, in eV, and then these last iterations.

```
   1 F= -.19364727E+04 E0= -.19364727E+04  d E =-.461433E-33
   1 F= -.19373202E+04 E0= -.19373202E+04  d E =-.193732E+04
   2 F= -.19376191E+04 E0= -.19376191E+04  d E =-.193762E+04
   3 F= -.19377527E+04 E0= -.19377527E+04  d E =-.193775E+04
   4 F= -.19377600E+04 E0= -.19377600E+04  d E =-.193776E+04
   5 F= -.19378373E+04 E0= -.19378373E+04  d E =-.193784E+04
   6 F= -.19378663E+04 E0= -.19378663E+04  d E =-.193787E+04
   7 F= -.19379426E+04 E0= -.19379426E+04  d E =-.193794E+04
   8 F= -.19379664E+04 E0= -.19379664E+04  d E =-.193797E+04
   9 F= -.19380222E+04 E0= -.19380222E+04  d E =-.193802E+04
  10 F= -.19380457E+04 E0= -.19380457E+04  d E =-.193805E+04
  11 F= -.19380735E+04 E0= -.19380735E+04  d E =-.193807E+04
  12 F= -.19380740E+04 E0= -.19380740E+04  d E =-.193807E+04
  13 F= -.19380979E+04 E0= -.19380979E+04  d E =-.193810E+04
  14 F= -.19381022E+04 E0= -.19381022E+04  d E =-.193810E+04
  15 F= -.19381103E+04 E0= -.19381103E+04  d E =-.193811E+04
  16 F= -.19381128E+04 E0= -.19381128E+04  d E =-.193811E+04
  17 F= -.19381171E+04 E0= -.19381171E+04  d E =-.193812E+04
  18 F= -.19381177E+04 E0= -.19381177E+04  d E =-.193812E+04
  19 F= -.19381195E+04 E0= -.19381195E+04  d E =-.193812E+04
   1 F= -.19381189E+04 E0= -.19381189E+04  d E =-.652585E-11

       N       E                     dE             d eps       ncg     rms          rms(c)
...
DAV:   2    -0.193817084772E+04    0.83788E-01   -0.46984E-01   836   0.143E+00    0.129E+00
DAV:   3    -0.193812131712E+04    0.49531E-01   -0.92088E-02   904   0.890E-01    0.597E-01
DAV:   4    -0.193811982562E+04    0.14915E-02   -0.93131E-02   928   0.681E-01    0.331E-01
DAV:   5    -0.193811920900E+04    0.61663E-03   -0.14861E-02   944   0.282E-01    0.222E-01
DAV:   6    -0.193811914584E+04    0.63152E-04   -0.82099E-03   840   0.182E-01    0.114E-01
DAV:   7    -0.193811891268E+04    0.23316E-03   -0.66333E-04   472   0.733E-02
   1 F= -.19381189E+04 E0= -.19381189E+04  d E =-.652585E-11

  free  energy   TOTEN  =     -1938.11891268 eV
  energy  without entropy=    -1938.11891268  energy(sigma->0) =    -1938.11891268
```

With the other k-point the same atoms gave this.

```
   1 F= -.19381425E+04 E0= -.19381425E+04  d E =-.155720E-15
```

Among the native defects, the two relaxed states gave these values.

| State | E_defect − E_perfect (eV) | Far atoms' constant (V) | E_corr (eV) | E_f against the pure elements, at E_F = 0 (eV) |
|---|---|---|---|---|
| Ag-on-Tl antisite at 0 | 33.007 | 0.000 | 0.000 | 1.23 |
| Tl-on-Ag antisite at 0 | −32.433 | 0.000 | 0.000 | −0.65 |

The pair's cell lies −1938.1189 − (−1938.6861) = 0.567 eV from the perfect one, and its largest force ended at 0.055 eV/Å. The relaxation and the second sampling of k took 52 min of wall time on 16 CPU cores. Far apart the two are cheapest at charges 0 and 0, where they cost (33.007) + (0.000) + (−32.433) + (0.000) = 0.574 eV, counting each one's difference and its correction. Their binding energy is 0.574 − (0.567) = 0.01 ± 0.01 eV, where a positive value means that they attract. The error bar covers the k-points, the corrections and the three relaxations, and leaves out strain between images and the functional. An exchange adds and removes nothing, so the pair costs 0.57 eV under any conditions.

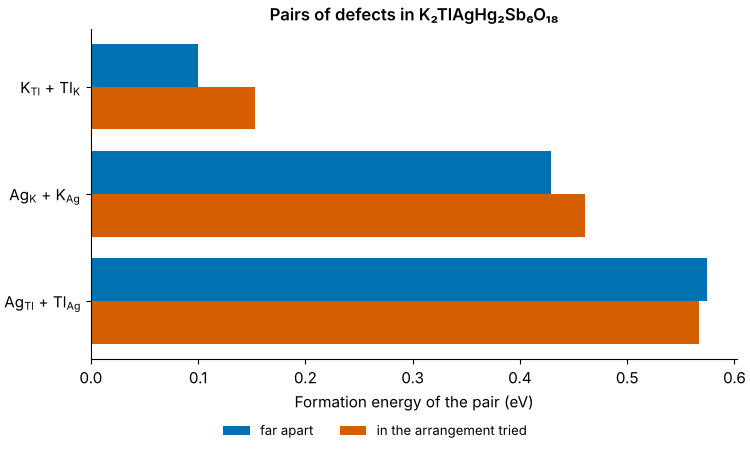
Each neutral pair's formation energy with its two defects far apart, and with the second on the nearest site of its kind to the first one's chosen site, which needn't be the closest pair in the crystal. The difference is their binding energy. A subscript is the site.

One arrangement of each pair was tried: the first defect on its chosen site, and the second on the nearest to that, which needn't be its own best. Another may bind more strongly.
